# Growing a film: the amorphous limit and substrates: KEr3Te3Br18Cl4, polymorph F1

The nominal charges in KEr3Te3Br18Cl4 are K +1, Er +3, Te +4, Br -1 and Cl -1.

Five copies of S1, of 116 atoms each, were melted in the learned potential at 2000 K, which is superheated and no melting point, and held there for 8 ps. Each liquid was relaxed as it stood, and also cooled from 1500 to 400 K at 34.4 K/ps and then relaxed.

To melt it, the crystal was expanded and heated in steps. The slowest element's mean square displacement in each step, as the median of the five, and then in each held liquid over its second half:
```
1200 K  1.31 Å²
1600 K  3.76 Å²
2000 K  5.49 Å²
in the liquids: 8.1 11.6 9.4 16.9 7.9 Å²
```

Energies in meV/atom at 0 K. Strongest Bragg peak (S1 has 0.27; above 0.5 not counted as a glass, a test that a recrystallised sample would pass here). Share of the nominal anions bonded to another one.
```
melt  quench   E - E(S1)  V/V(S1)  Bragg peak  paired anions
   1  at once     +116.2     1.04        0.12           0.18
   2  at once     +103.3     1.03        0.15           0.18
   3  at once      +98.5     1.05        0.16           0.17
   4  at once      +98.4     1.03        0.22           0.17
   5  at once     +107.5     1.05        0.12           0.16
   1  cooled      +101.4     1.06        0.13           0.16
   2  cooled       +66.3     1.06        0.15           0.10
   3  cooled       +77.9     1.12        0.15           0.11
   4  cooled       +88.5     1.14        0.17           0.10
   5  cooled       +99.1     1.08        0.22           0.17
at once: 5 glasses, lowest +98.4, mean +104.8, standard deviation 7.4
cooled: 5 glasses, lowest +66.3, mean +86.6, standard deviation 14.7
```

The samples are small and were cooled in picoseconds, so a real amorphous film would lie lower, and the limit is an upper bound. The standard deviation is between melts, and leaves out the error of the potential. Only lattices were compared, with nothing calculated of the interface or of reactions at it. Matches in large cells often arise by chance. The glasses have more bonds between anions than the crystal, so they aren't quite the same compound in another arrangement.

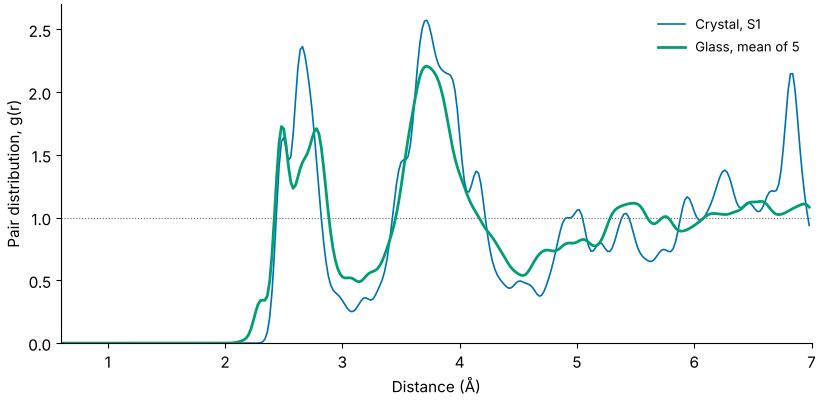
The pair distribution of all atoms in S1 and in the cooled glasses, broadened by 0.05 Å.

Each close polymorph's matches follow. Planes are indexed in the conventional cell on the first line, and a positive strain stretches the film.

```
F1: Cc, a b c 6.824 33.123 17.575, angles 90.0 100.7 90.0, from DFT, at this ordering's positions with shared sites taken as one
substrate  face        film plane  cells, film:substrate  area (Å²)  film's strains (%)
GaP        (1 1 1)     (0 1 0)                       1:9      115.3  +0.29 -2.44
Cu         (1 1 1)     (0 1 0)                      1:21      115.3  +0.29 -2.44
Si         (1 1 1)     (0 1 0)                       1:9      115.1  +0.20 -2.53
CaF2       (1 1 1)     (0 1 0)                       1:9      114.2  -0.20 -2.92
substrates that match: 4 of 29
```

```
S542: P1, a b c 6.885 15.992 18.898, angles 88.1 83.6 80.1, from DFT
substrate  face        film plane  cells, film:substrate  area (Å²)  film's strains (%)
SrTiO3     (1 1 0)     (0 0 1)                       1:5      107.4  +1.59 -2.53
substrates that match: 1 of 29
```

```
F3: P1, a b c 8.598 9.937 11.730, angles 85.3 88.0 84.1, from DFT, at this ordering's positions with shared sites taken as one
substrate  face        film plane  cells, film:substrate  area (Å²)  film's strains (%)
ZnO        (0 0 0 1)   (0 1 0)                      1:11       99.4  +0.16 -1.50
substrates that match: 1 of 29
```

```
S620: P1, a b c 6.883 15.404 19.352, angles 89.2 81.9 86.7, from DFT
substrate  face        film plane  cells, film:substrate  area (Å²)  film's strains (%)
Al2O3      (1 1 -2 0)  (0 0 1)                       1:3      106.6  +2.77 -1.97
substrates that match: 1 of 29
```

```
S628: P1, a b c 8.579 10.794 11.061, angles 100.9 98.6 95.6, from DFT
substrate  face        film plane  cells, film:substrate  area (Å²)  film's strains (%)
TiO2       (1 1 0)     (0 0 1)                       1:5       95.6  +2.38 +1.37
ZnO        (0 0 0 1)   (0 1 -1)                     1:13      117.5  +1.59 -1.17
AlN        (0 0 0 1)   (1 0 0)                      1:14      116.6  +2.54 -2.97
substrates that match: 3 of 29
```

```
S612: P1, a b c 12.945 13.316 14.023, angles 64.6 64.2 76.5, from DFT
substrates that match: 0 of 29
```

```
S619: P1, a b c 10.593 12.984 14.896, angles 76.5 85.4 77.7, from DFT
substrates that match: 0 of 29
```

```
S639: P1, a b c 11.030 11.436 17.234, angles 96.9 93.3 111.3, from DFT
substrates that match: 0 of 29
```

Those substrates' conventional cells, in Å, as relaxed in r²SCAN+rVV10:
```
GaP      F-43m     5.439 5.439 5.439
Cu       Fm-3m     3.561 3.561 3.561
Si       Fd-3m     5.434 5.434 5.434
CaF2     Fm-3m     5.413 5.413 5.413
SrTiO3   Pm-3m     3.897 3.897 3.897
ZnO      P6_3mc    3.231 3.231 5.201
Al2O3    R-3c      4.750 4.750 12.962
TiO2     P4_2/mnm  4.583 4.583 2.951
AlN      P6_3mc    3.101 3.101 4.969
```
